# The search for the structures of Bi3SbW3I32 (part 1 of 2)

The nominal charges in Bi3SbW3I32 are Bi +3, Sb +5, W +6 and I -1. A search relaxed 36049 starts, in cells of up to 39 atoms, and found 4190 distinct states, numbered from the lowest. These energies come from a learned interatomic potential, not from DFT, and are for static structures at zero pressure. They are in meV per atom above the lowest state. A structure is given by its space group, its conventional cell in Å and degrees, and one atom of each site, with its Wyckoff position and fractional coordinates. Wave vectors and meshes refer to the primitive cell that was calculated, which isn't always the one printed. An atom's neighbours are those within 1.2 times the distance of its nearest, with each distance scaled by the two atoms' covalent radii, and any within the sum of those radii.

## The course of the search

Of the states, 95 lie within 5 meV/atom of the lowest, 324 within 10, 1742 within 25, 3298 within 50 and 4078 within 100. After the first search, 3 more lineages each began from starts of their own, and then all were merged. Before the merger the first search ended at +1.0 meV/atom, and the others at +5.7, +2.5 and +0.4. No start reached the lowest state directly: it came from changing or reordering another, so a lower state may well exist. Within 50 meV/atom of it, starts reached 3298 states, 2520 of them only once and 199 twice. By the Chao1 estimate about 15870 more in that range were missed.

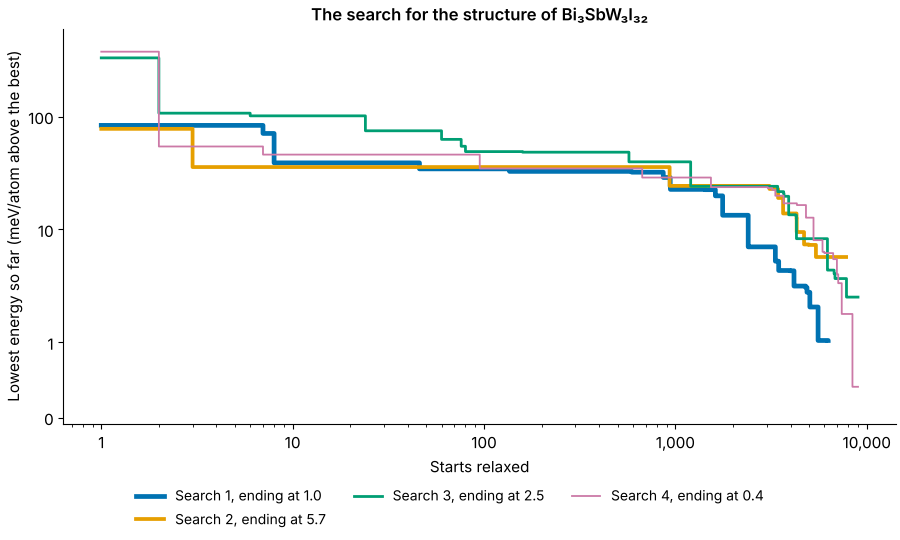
The lowest energy against the number of starts in 4 independent searches, which ended at 1.0, 5.7, 2.5 and 0.4 meV/atom above the lowest state. They were then merged, and 3,960 more starts, not shown, lowered it by 0.4 meV/atom. The energy axis is linear up to 1 meV/atom and logarithmic above.

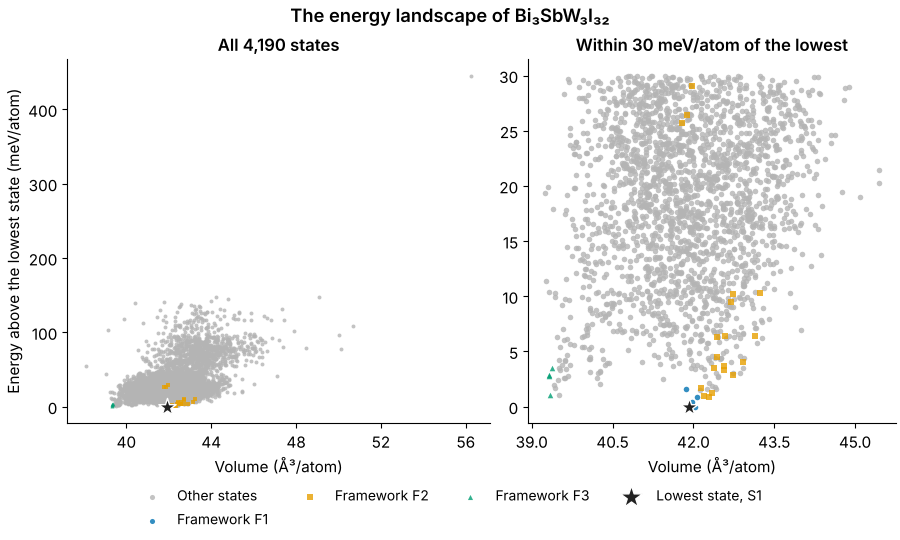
The energy and volume of the 4,190 states that the search relaxed fully, of which 2,241 lie within 30 meV/atom of the lowest. The lowest, S1, has space group P1 and 41.92 Å³/atom. Only the lower starts were followed to the end, so high states are under-counted. A framework's colour marks any state that loosely matches its geometry, in a cell of any size.

## The low-lying structures

S1, with 39 atoms in the cell that was calculated:
P1; a 7.469, b 14.212, c 16.687, α 108.9, β 94.5, γ 99.7
Bi 0.119 0.485 0.405
Bi 0.387 0.819 0.003
Bi 0.843 0.794 0.858
Sb 0.645 0.502 0.549
W 0.734 0.303 0.853
W 0.835 0.140 0.816
W 0.064 0.301 0.866
I 0.471 0.665 0.827
I 0.251 0.921 0.890
I 0.173 0.874 0.609
I 0.090 0.170 0.954
I 0.448 0.356 0.387
I 0.104 0.158 0.716
I 0.877 0.909 0.527
I 0.438 0.411 0.889
I 0.978 0.003 0.347
I 0.367 0.641 0.312
I 0.997 0.686 0.972
I 0.746 0.818 0.212
I 0.463 0.378 0.136
I 0.767 0.954 0.024
I 0.478 0.949 0.433
I 0.946 0.422 0.009
I 0.090 0.712 0.249
I 0.524 0.648 0.081
I 0.960 0.370 0.508
I 0.954 0.156 0.277
I 0.599 0.162 0.691
I 0.466 0.397 0.643
I 0.946 0.649 0.700
I 0.845 0.612 0.420
I 0.945 0.414 0.773
I 0.591 0.170 0.931
I 0.950 0.344 0.230
I 0.415 0.187 0.149
I 0.321 0.962 0.165
I 0.498 0.137 0.424
I 0.404 0.644 0.569
I 0.717 0.923 0.752
Bi has 6 I at 2.92–3.46 Å; Sb has 5 I at 2.76–3.23 Å; W has 5 I at 2.73–2.89 Å; I–I contacts of 2.70–3.02 Å; W–W contacts of 2.45–2.46 Å.
Volume 41.92 Å³/atom. Energy 0.0 meV/atom.
By those neighbours, the Bi polyhedra share edges with one another and form isolated groups and chains; no two Sb share an anion; the W polyhedra share corners and edges with one another and form chains. All the bonds between cations and anions together form isolated groups and chains.

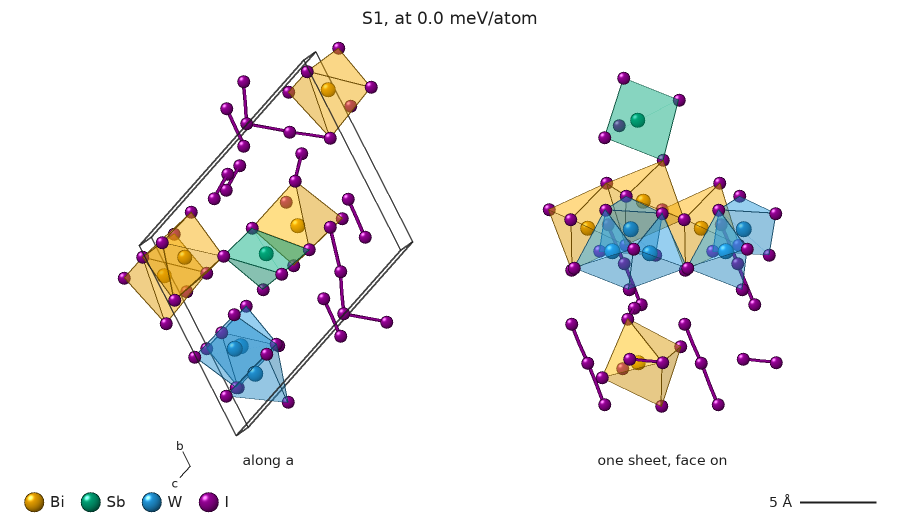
S1, at 0.0 meV/atom, seen along a (left) and as one sheet, face on (right), with its conventional cell outlined. Polyhedra are drawn round Bi, Sb and W.

S2, with 39 atoms in the cell that was calculated:
P1; a 7.505, b 14.253, c 16.692, α 107.3, β 95.1, γ 102.8
Bi 0.090 0.474 0.396
Bi 0.375 0.818 0.996
Bi 0.825 0.794 0.850
Sb 0.617 0.499 0.540
W 0.752 0.312 0.855
W 0.832 0.148 0.813
W 0.079 0.308 0.857
I 0.439 0.666 0.819
I 0.244 0.927 0.888
I 0.225 0.895 0.629
I 0.112 0.171 0.940
I 0.406 0.352 0.384
I 0.076 0.169 0.702
I 0.916 0.895 0.532
I 0.465 0.417 0.886
I 0.019 0.991 0.343
I 0.344 0.621 0.295
I 0.966 0.684 0.962
I 0.758 0.812 0.206
I 0.461 0.373 0.134
I 0.764 0.951 0.018
I 0.496 0.905 0.418
I 0.994 0.427 0.005
I 0.077 0.698 0.235
I 0.506 0.651 0.077
I 0.915 0.361 0.502
I 0.956 0.142 0.275
I 0.577 0.175 0.699
I 0.440 0.395 0.639
I 0.921 0.660 0.694
I 0.829 0.600 0.405
I 0.955 0.425 0.770
I 0.619 0.178 0.939
I 0.927 0.323 0.222
I 0.400 0.179 0.144
I 0.326 0.953 0.159
I 0.592 0.106 0.444
I 0.385 0.637 0.557
I 0.696 0.930 0.748
Bi has 6 I at 2.93–3.43 Å; Sb has 5 I at 2.76–3.28 Å (uncounted ones from 3.36); W has 5 I at 2.73–2.89 Å; I–I contacts of 2.69–3.01 Å; W–W contacts of 2.45–2.46 Å.
Volume 42.03 Å³/atom. Energy 0.0 meV/atom.
By those neighbours, the Bi polyhedra share edges with one another and form isolated groups and chains; no two Sb share an anion; the W polyhedra share corners and edges with one another and form chains. All the bonds between cations and anions together form isolated groups and chains.

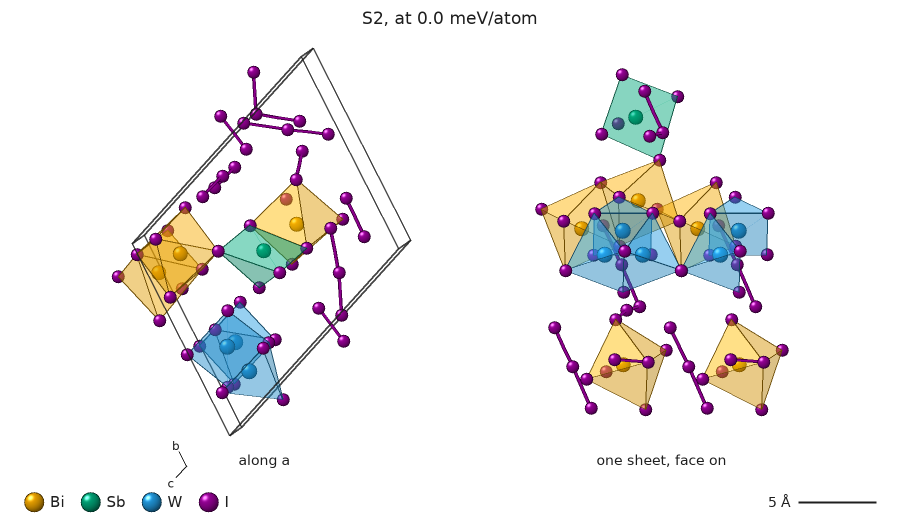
S2, at 0.0 meV/atom, seen along a (left) and as one sheet, face on (right), with its conventional cell outlined. Polyhedra are drawn round Bi, Sb and W.

S3, with 39 atoms in the cell that was calculated:
P1; a 7.471, b 14.192, c 16.713, α 109.3, β 94.5, γ 98.9
Bi 0.123 0.489 0.405
Bi 0.650 0.507 0.554
Bi 0.847 0.794 0.862
Sb 0.396 0.824 0.010
W 0.732 0.299 0.851
W 0.837 0.137 0.814
W 0.062 0.298 0.864
I 0.487 0.666 0.831
I 0.268 0.921 0.903
I 0.147 0.869 0.595
I 0.093 0.167 0.952
I 0.448 0.358 0.384
I 0.105 0.154 0.713
I 0.848 0.912 0.521
I 0.432 0.407 0.886
I 0.956 0.003 0.341
I 0.372 0.644 0.316
I 0.021 0.690 0.976
I 0.737 0.803 0.204
I 0.468 0.381 0.134
I 0.766 0.955 0.027
I 0.460 0.953 0.430
I 0.940 0.420 0.006
I 0.090 0.709 0.249
I 0.545 0.625 0.078
I 0.963 0.371 0.506
I 0.950 0.157 0.274
I 0.600 0.158 0.689
I 0.457 0.394 0.645
I 0.962 0.651 0.704
I 0.837 0.612 0.419
I 0.939 0.410 0.771
I 0.593 0.168 0.929
I 0.961 0.351 0.229
I 0.421 0.193 0.147
I 0.320 0.961 0.163
I 0.480 0.141 0.418
I 0.396 0.652 0.571
I 0.729 0.919 0.753
Bi has 6 I at 2.86–3.43 Å; Sb has 5 I at 2.79–3.29 Å; W has 5 I at 2.73–2.90 Å; I–I contacts of 2.71–3.11 Å; W–W contacts of 2.45–2.46 Å.
Volume 41.97 Å³/atom. Energy +0.4 meV/atom.
By those neighbours, the Bi polyhedra share corners and edges with one another and form chains; no two Sb share an anion; the W polyhedra share corners and edges with one another and form chains. All the bonds between cations and anions together form isolated groups and chains.

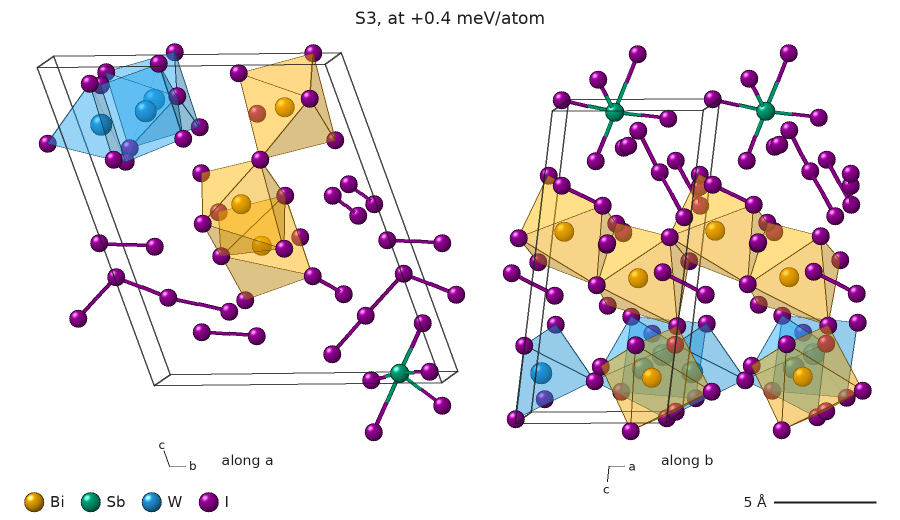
S3, at +0.4 meV/atom, seen along a (left) and along b (right), with its conventional cell outlined. Polyhedra are drawn round Bi and W.

S4, with 39 atoms in the cell that was calculated:
P1; a 7.480, b 14.127, c 17.036, α 108.5, β 93.1, γ 102.9
Bi 0.110 0.487 0.401
Bi 0.630 0.502 0.538
Bi 0.822 0.782 0.849
Sb 0.363 0.807 0.991
W 0.763 0.301 0.859
W 0.853 0.137 0.817
W 0.092 0.301 0.857
I 0.445 0.651 0.814
I 0.253 0.912 0.889
I 0.145 0.881 0.586
I 0.134 0.165 0.938
I 0.406 0.359 0.376
I 0.095 0.159 0.704
I 0.842 0.913 0.514
I 0.477 0.409 0.884
I 0.002 0.996 0.325
I 0.348 0.641 0.306
I 0.970 0.676 0.963
I 0.741 0.809 0.200
I 0.457 0.379 0.132
I 0.752 0.939 0.013
I 0.448 0.143 0.492
I 0.000 0.422 0.004
I 0.068 0.703 0.242
I 0.491 0.640 0.078
I 0.922 0.364 0.497
I 0.935 0.153 0.269
I 0.590 0.154 0.709
I 0.433 0.367 0.625
I 0.934 0.645 0.692
I 0.830 0.614 0.419
I 0.961 0.413 0.771
I 0.638 0.168 0.944
I 0.922 0.345 0.230
I 0.399 0.185 0.141
I 0.308 0.942 0.144
I 0.482 0.950 0.404
I 0.380 0.646 0.563
I 0.726 0.916 0.749
Bi has 6 I at 2.92–3.37 Å; Sb has 5 I at 2.81–3.30 Å; W has 5 I at 2.73–2.88 Å; I–I contacts of 2.72–3.01 Å; W–W contacts of 2.45–2.46 Å.
Volume 42.29 Å³/atom. Energy +0.8 meV/atom.
By those neighbours, the Bi polyhedra share corners and edges with one another and form chains; no two Sb share an anion; the W polyhedra share corners and edges with one another and form chains. All the bonds between cations and anions together form isolated groups and chains.

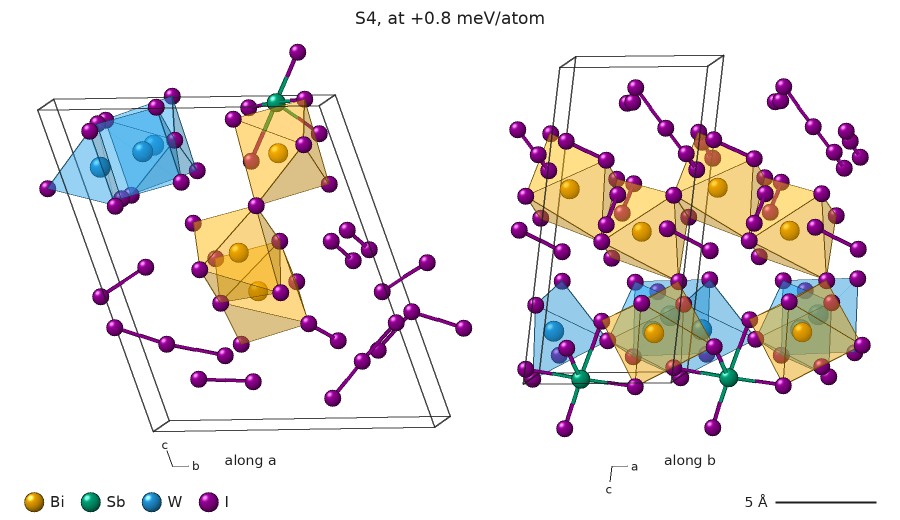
S4, at +0.8 meV/atom, seen along a (left) and along b (right), with its conventional cell outlined. Polyhedra are drawn round Bi and W.

S5, with 39 atoms in the cell that was calculated:
P1; a 7.477, b 14.208, c 16.719, α 109.3, β 94.2, γ 99.1
Bi 0.643 0.503 0.552
Bi 0.393 0.818 0.002
Bi 0.852 0.793 0.858
Sb 0.122 0.483 0.402
W 0.730 0.300 0.853
W 0.836 0.138 0.816
W 0.060 0.299 0.865
I 0.486 0.663 0.827
I 0.258 0.919 0.889
I 0.159 0.870 0.600
I 0.090 0.168 0.953
I 0.451 0.353 0.383
I 0.104 0.155 0.715
I 0.862 0.909 0.522
I 0.431 0.408 0.890
I 0.972 0.004 0.346
I 0.369 0.641 0.311
I 0.009 0.685 0.971
I 0.744 0.815 0.209
I 0.459 0.374 0.136
I 0.771 0.952 0.023
I 0.473 0.953 0.433
I 0.937 0.420 0.008
I 0.093 0.712 0.248
I 0.535 0.645 0.079
I 0.974 0.372 0.501
I 0.954 0.154 0.277
I 0.599 0.159 0.691
I 0.454 0.393 0.645
I 0.961 0.647 0.700
I 0.857 0.608 0.420
I 0.938 0.411 0.773
I 0.591 0.168 0.931
I 0.951 0.351 0.236
I 0.414 0.183 0.147
I 0.321 0.960 0.164
I 0.491 0.141 0.420
I 0.402 0.649 0.568
I 0.727 0.920 0.752
Bi has 6 I at 2.85–3.40 Å; Sb has 5 I at 2.81–3.31 Å; W has 5 I at 2.73–2.90 Å; I–I contacts of 2.71–3.10 Å; W–W contacts of 2.45–2.46 Å.
Volume 42.07 Å³/atom. Energy +0.8 meV/atom.
By those neighbours, the Bi polyhedra share corners and edges with one another and form chains; no two Sb share an anion; the W polyhedra share corners and edges with one another and form chains. All the bonds between cations and anions together form isolated groups and chains.

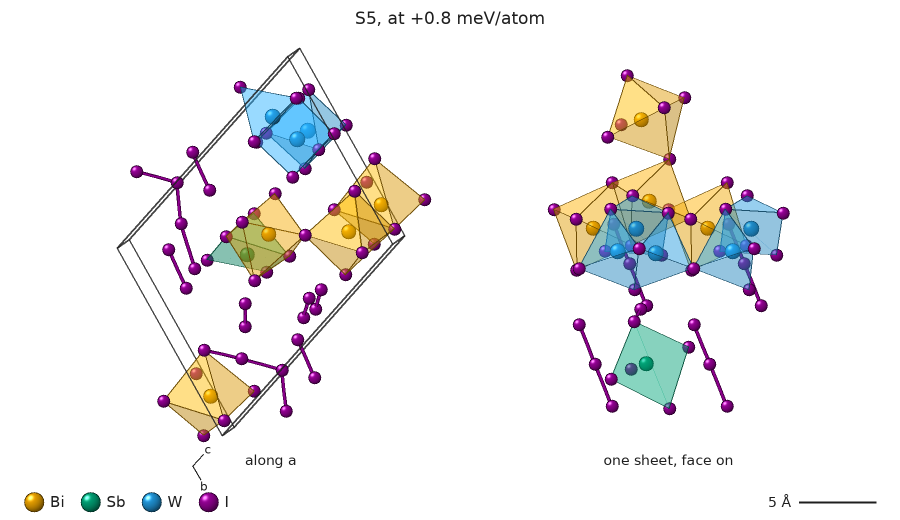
S5, at +0.8 meV/atom, seen along a (left) and as one sheet, face on (right), with its conventional cell outlined. Polyhedra are drawn round Bi, Sb and W.

S6, with 39 atoms in the cell that was calculated:
P1; a 7.481, b 14.152, c 16.969, α 108.4, β 93.2, γ 102.9
Bi 0.107 0.487 0.402
Bi 0.372 0.808 0.990
Bi 0.834 0.784 0.849
Sb 0.628 0.498 0.536
W 0.766 0.303 0.861
W 0.855 0.139 0.819
W 0.095 0.303 0.858
I 0.449 0.652 0.817
I 0.252 0.914 0.879
I 0.153 0.880 0.593
I 0.135 0.168 0.941
I 0.413 0.360 0.379
I 0.097 0.161 0.705
I 0.851 0.910 0.518
I 0.480 0.411 0.886
I 0.000 0.997 0.330
I 0.347 0.641 0.304
I 0.968 0.676 0.963
I 0.745 0.815 0.203
I 0.462 0.379 0.134
I 0.767 0.943 0.013
I 0.455 0.140 0.489
I 0.003 0.424 0.006
I 0.069 0.706 0.242
I 0.491 0.648 0.077
I 0.922 0.364 0.498
I 0.940 0.155 0.271
I 0.592 0.157 0.710
I 0.444 0.372 0.624
I 0.927 0.642 0.690
I 0.834 0.614 0.418
I 0.964 0.414 0.772
I 0.640 0.170 0.946
I 0.926 0.343 0.230
I 0.403 0.184 0.143
I 0.317 0.951 0.150
I 0.481 0.945 0.408
I 0.390 0.639 0.565
I 0.726 0.918 0.750
Bi has 6 I at 2.93–3.40 Å; Sb has 6 I at 2.85–3.21 Å; W has 5 I at 2.72–2.88 Å; I–I contacts of 2.71–2.98 Å; W–W contacts of 2.45–2.46 Å.
Volume 42.20 Å³/atom. Energy +0.9 meV/atom.
By those neighbours, the Bi polyhedra share edges with one another and form isolated groups and chains; no two Sb share an anion; the W polyhedra share corners and edges with one another and form chains. All the bonds between cations and anions together form isolated groups and chains.

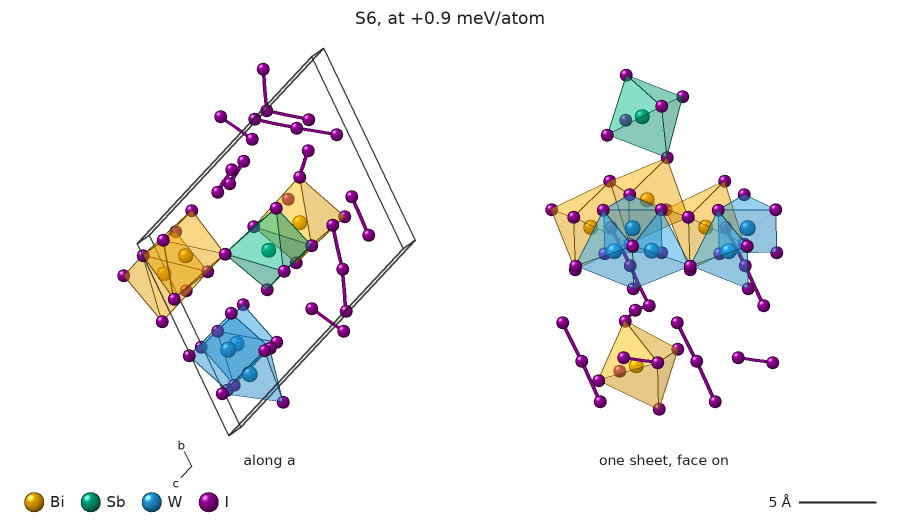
S6, at +0.9 meV/atom, seen along a (left) and as one sheet, face on (right), with its conventional cell outlined. Polyhedra are drawn round Bi, Sb and W.

S7, with 39 atoms in the cell that was calculated:
P1; a 11.464, b 11.550, c 13.719, α 100.8, β 93.6, γ 119.1
Bi 0.386 0.645 0.006
Bi 0.958 0.341 0.005
Bi 0.517 0.086 0.045
Sb 0.697 0.534 0.020
W 0.666 0.498 0.522
W 0.341 0.836 0.537
W 0.988 0.161 0.502
I 0.129 0.026 0.152
I 0.601 0.656 0.645
I 0.936 0.602 0.150
I 0.914 0.298 0.629
I 0.958 0.129 0.859
I 0.918 0.638 0.634
I 0.801 0.158 0.143
I 0.219 0.434 0.139
I 0.053 0.992 0.355
I 0.666 0.255 0.887
I 0.218 0.010 0.961
I 0.115 0.567 0.890
I 0.928 0.961 0.595
I 0.669 0.748 0.144
I 0.527 0.845 0.886
I 0.532 0.328 0.172
I 0.830 0.688 0.890
I 0.398 0.888 0.175
I 0.408 0.426 0.874
I 0.271 0.972 0.684
I 0.262 0.637 0.636
I 0.740 0.340 0.407
I 0.416 0.356 0.410
I 0.077 0.337 0.388
I 0.421 0.698 0.403
I 0.741 0.016 0.389
I 0.740 0.661 0.396
I 0.403 0.029 0.440
I 0.238 0.277 0.604
I 0.594 0.972 0.644
I 0.586 0.323 0.643
I 0.091 0.696 0.426
Bi has 6 I at 2.86–3.41 Å; Sb has 5 I at 2.75–3.27 Å; W has 6 I at 2.59–2.93 Å; I–I contacts of 2.88–3.01 Å.
Volume 39.34 Å³/atom. Energy +1.0 meV/atom.
By those neighbours, the Bi polyhedra share edges with one another and form chains; no two Sb share an anion; no two W share an anion. All the bonds between cations and anions together form isolated groups and sheets.

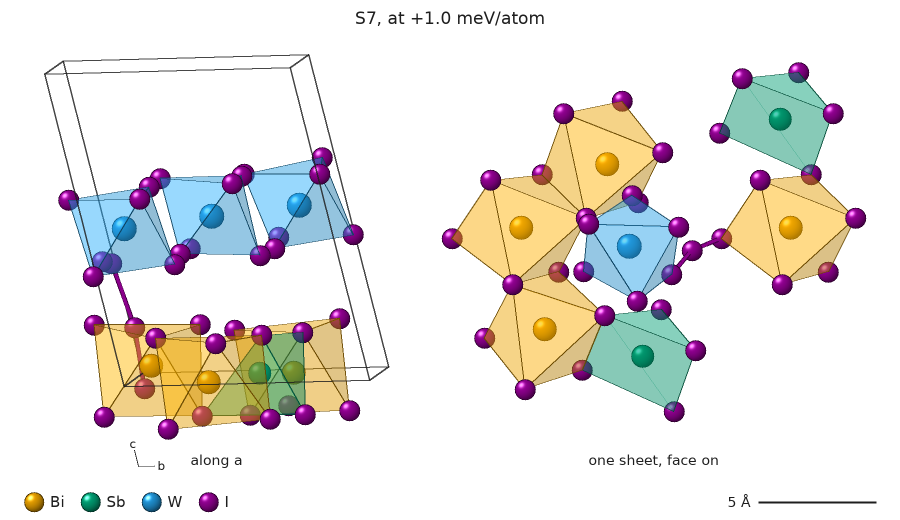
S7, at +1.0 meV/atom, seen along a (left) and as one sheet, face on (right), with its conventional cell outlined. Polyhedra are drawn round Bi, Sb and W.

S8, with 39 atoms in the cell that was calculated:
P1; a 11.543, b 11.603, c 14.395, α 67.1, β 80.3, γ 60.2
Bi 0.182 0.423 0.991
Bi 0.485 0.554 0.987
Bi 0.750 0.749 0.963
Sb 0.291 0.012 0.977
W 0.351 0.982 0.477
W 0.023 0.663 0.451
W 0.674 0.308 0.491
I 0.819 0.133 0.838
I 0.568 0.939 0.360
I 0.551 0.023 0.833
I 0.899 0.268 0.389
I 0.086 0.001 0.102
I 0.237 0.261 0.355
I 0.257 0.893 0.851
I 0.131 0.300 0.843
I 0.469 0.364 0.611
I 0.519 0.702 0.121
I 0.669 0.274 0.110
I 0.375 0.134 0.113
I 0.557 0.283 0.369
I 0.978 0.722 0.827
I 0.822 0.919 0.040
I 0.696 0.597 0.847
I 0.221 0.566 0.107
I 0.415 0.458 0.849
I 0.946 0.425 0.114
I 0.241 0.627 0.340
I 0.916 0.631 0.317
I 0.135 0.031 0.590
I 0.469 0.712 0.599
I 0.801 0.340 0.640
I 0.811 0.705 0.571
I 0.793 0.036 0.602
I 0.458 0.044 0.590
I 0.138 0.704 0.576
I 0.598 0.584 0.399
I 0.901 0.946 0.346
I 0.247 0.932 0.355
I 0.130 0.387 0.557
Bi has 6 I at 2.86–3.42 Å; Sb has 4 I at 2.75–3.28 Å (uncounted ones from 3.30); W has 6 I at 2.57–3.02 Å; I–I contacts of 2.90–2.99 Å.
Volume 39.50 Å³/atom. Energy +1.0 meV/atom.
By those neighbours, the Bi polyhedra share edges with one another and form chains; no two Sb share an anion; no two W share an anion. All the bonds between cations and anions together form isolated groups and sheets.

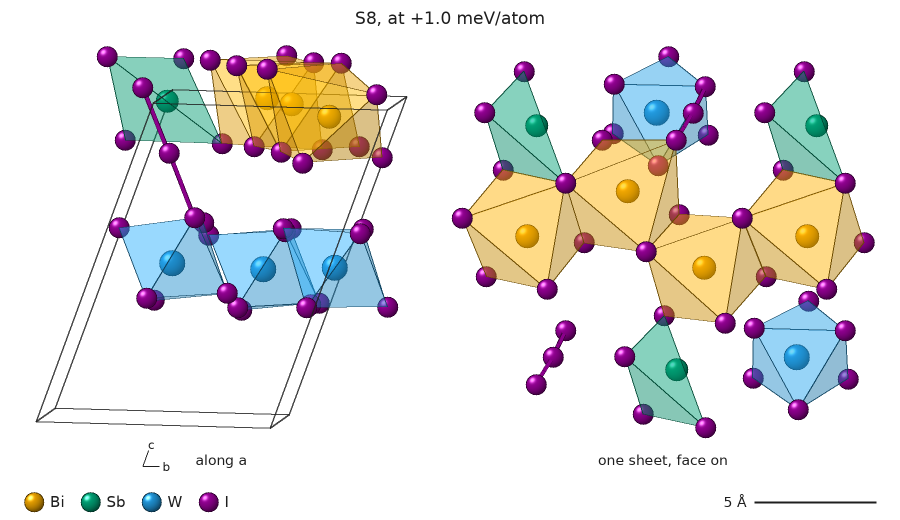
S8, at +1.0 meV/atom, seen along a (left) and as one sheet, face on (right), with its conventional cell outlined. Polyhedra are drawn round Bi, Sb and W.

S9, with 39 atoms in the cell that was calculated:
P1; a 7.484, b 14.171, c 17.026, α 108.5, β 92.9, γ 103.2
Bi 0.624 0.503 0.539
Bi 0.367 0.807 0.990
Bi 0.831 0.784 0.850
Sb 0.108 0.485 0.403
W 0.764 0.301 0.862
W 0.853 0.138 0.820
W 0.093 0.301 0.860
I 0.446 0.650 0.817
I 0.250 0.913 0.880
I 0.147 0.881 0.591
I 0.133 0.167 0.941
I 0.401 0.360 0.377
I 0.095 0.159 0.707
I 0.844 0.909 0.517
I 0.480 0.410 0.887
I 0.001 0.995 0.329
I 0.341 0.639 0.303
I 0.964 0.674 0.963
I 0.740 0.814 0.202
I 0.456 0.377 0.136
I 0.765 0.942 0.013
I 0.453 0.142 0.493
I 0.002 0.423 0.007
I 0.065 0.704 0.241
I 0.485 0.647 0.077
I 0.929 0.368 0.496
I 0.933 0.152 0.275
I 0.590 0.155 0.712
I 0.435 0.366 0.626
I 0.933 0.643 0.693
I 0.843 0.611 0.420
I 0.963 0.413 0.773
I 0.637 0.169 0.947
I 0.915 0.347 0.241
I 0.398 0.181 0.144
I 0.314 0.949 0.150
I 0.481 0.947 0.407
I 0.382 0.645 0.566
I 0.725 0.917 0.751
Bi has 6 I at 2.93–3.31 Å; Sb has 5 I at 2.83–3.22 Å; W has 5 I at 2.72–2.88 Å; I–I contacts of 2.71–3.03 Å; W–W contacts of 2.45–2.46 Å.
Volume 42.35 Å³/atom. Energy +1.2 meV/atom.
By those neighbours, the Bi polyhedra share corners and edges with one another and form chains; no two Sb share an anion; the W polyhedra share corners and edges with one another and form chains. All the bonds between cations and anions together form isolated groups and chains.

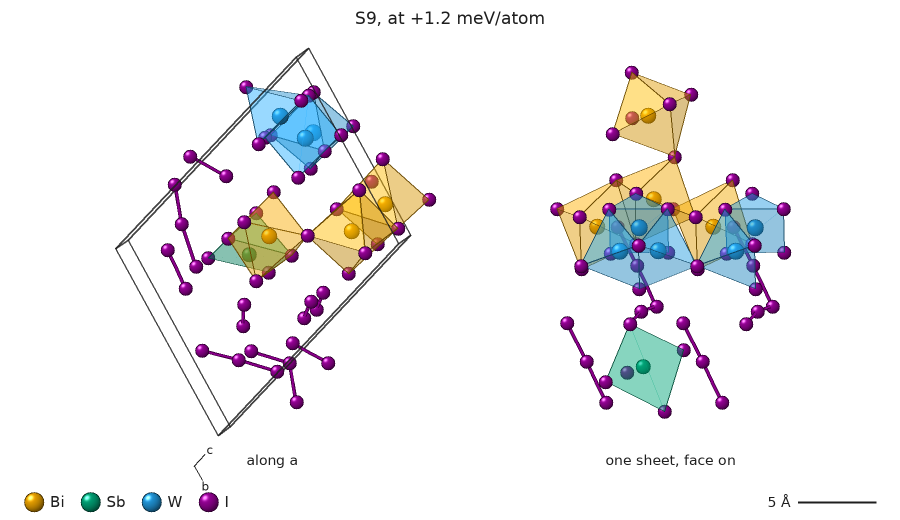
S9, at +1.2 meV/atom, seen along a (left) and as one sheet, face on (right), with its conventional cell outlined. Polyhedra are drawn round Bi, Sb and W.

S10, with 39 atoms in the cell that was calculated:
P1; a 7.543, b 14.418, c 16.379, α 106.5, β 93.8, γ 103.6
Bi 0.120 0.449 0.382
Bi 0.386 0.816 0.978
Bi 0.853 0.800 0.840
Sb 0.656 0.498 0.530
W 0.777 0.315 0.858
W 0.857 0.154 0.814
W 0.103 0.312 0.857
I 0.948 0.662 0.682
I 0.780 0.947 0.010
I 0.832 0.808 0.520
I 0.131 0.175 0.941
I 0.438 0.333 0.386
I 0.103 0.176 0.699
I 0.646 0.990 0.485
I 0.491 0.418 0.888
I 0.044 0.933 0.342
I 0.347 0.553 0.245
I 0.253 0.929 0.865
I 0.766 0.795 0.202
I 0.485 0.356 0.140
I 0.979 0.686 0.953
I 0.196 0.895 0.560
I 0.013 0.427 0.008
I 0.275 0.736 0.300
I 0.484 0.664 0.062
I 0.954 0.373 0.515
I 0.984 0.102 0.293
I 0.604 0.182 0.700
I 0.486 0.413 0.644
I 0.722 0.941 0.747
I 0.850 0.556 0.360
I 0.985 0.430 0.771
I 0.639 0.179 0.942
I 0.925 0.266 0.232
I 0.396 0.155 0.143
I 0.323 0.943 0.150
I 0.508 0.132 0.445
I 0.406 0.629 0.528
I 0.456 0.672 0.808
Bi has 6 I at 2.88–3.39 Å; Sb has 5 I at 2.75–3.18 Å; W has 5 I at 2.74–2.90 Å; I–I contacts of 2.69–3.01 Å; W–W contacts of 2.45–2.47 Å.
Volume 42.13 Å³/atom. Energy +1.5 meV/atom.
By those neighbours, the Bi polyhedra share edges with one another and form isolated groups and chains; no two Sb share an anion; the W polyhedra share corners and edges with one another and form chains. All the bonds between cations and anions together form isolated groups and chains.

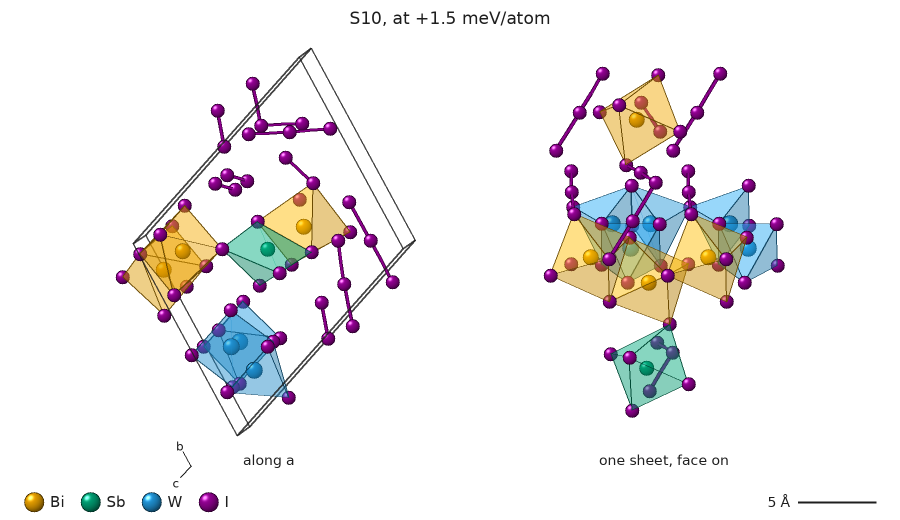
S10, at +1.5 meV/atom, seen along a (left) and as one sheet, face on (right), with its conventional cell outlined. Polyhedra are drawn round Bi, Sb and W.

S11, with 39 atoms in the cell that was calculated:
P1; a 7.532, b 14.450, c 16.417, α 106.7, β 93.5, γ 103.7
Bi 0.652 0.501 0.532
Bi 0.386 0.816 0.978
Bi 0.854 0.801 0.841
Sb 0.119 0.445 0.382
W 0.778 0.314 0.857
W 0.859 0.154 0.814
W 0.104 0.312 0.857
I 0.956 0.663 0.682
I 0.782 0.947 0.010
I 0.821 0.803 0.518
I 0.133 0.176 0.940
I 0.429 0.328 0.385
I 0.105 0.176 0.699
I 0.636 0.989 0.484
I 0.493 0.418 0.889
I 0.040 0.934 0.341
I 0.346 0.552 0.244
I 0.256 0.930 0.866
I 0.762 0.794 0.200
I 0.483 0.356 0.140
I 0.980 0.686 0.952
I 0.186 0.892 0.555
I 0.014 0.427 0.007
I 0.276 0.735 0.300
I 0.484 0.664 0.062
I 0.963 0.373 0.511
I 0.979 0.101 0.295
I 0.606 0.181 0.701
I 0.480 0.411 0.649
I 0.727 0.941 0.747
I 0.858 0.551 0.362
I 0.986 0.429 0.770
I 0.641 0.179 0.942
I 0.918 0.271 0.240
I 0.395 0.155 0.143
I 0.322 0.943 0.150
I 0.507 0.135 0.446
I 0.396 0.632 0.527
I 0.460 0.672 0.808
Bi has 5 or 6 I at 2.83–3.29 Å; Sb has 5 I at 2.81–3.22 Å; W has 5 I at 2.73–2.90 Å; I–I contacts of 2.69–3.01 Å; W–W contacts of 2.45–2.47 Å.
Volume 42.24 Å³/atom. Energy +1.6 meV/atom.
By those neighbours, the Bi polyhedra share corners and edges with one another and form chains; no two Sb share an anion; the W polyhedra share corners and edges with one another and form chains. All the bonds between cations and anions together form isolated groups and chains.

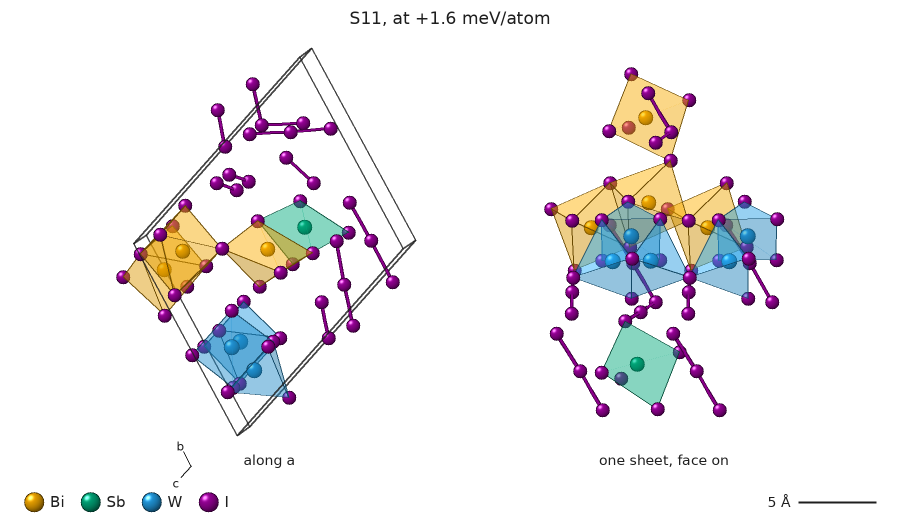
S11, at +1.6 meV/atom, seen along a (left) and as one sheet, face on (right), with its conventional cell outlined. Polyhedra are drawn round Bi, Sb and W.

S12, with 39 atoms in the cell that was calculated:
P1; a 7.468, b 14.162, c 16.710, α 109.1, β 94.3, γ 99.2
Bi 0.123 0.486 0.404
Bi 0.648 0.503 0.552
Bi 0.389 0.816 0.001
Sb 0.851 0.792 0.859
W 0.731 0.297 0.850
W 0.837 0.135 0.815
W 0.062 0.297 0.864
I 0.496 0.664 0.826
I 0.253 0.917 0.888
I 0.150 0.868 0.598
I 0.090 0.167 0.954
I 0.448 0.355 0.383
I 0.107 0.152 0.715
I 0.852 0.909 0.523
I 0.433 0.406 0.887
I 0.967 0.002 0.343
I 0.364 0.640 0.311
I 0.001 0.683 0.967
I 0.742 0.814 0.209
I 0.464 0.376 0.134
I 0.770 0.948 0.021
I 0.465 0.950 0.430
I 0.938 0.419 0.006
I 0.084 0.710 0.248
I 0.528 0.642 0.079
I 0.963 0.369 0.506
I 0.951 0.156 0.274
I 0.601 0.155 0.689
I 0.455 0.390 0.644
I 0.956 0.649 0.703
I 0.839 0.610 0.419
I 0.940 0.408 0.770
I 0.590 0.166 0.930
I 0.954 0.346 0.228
I 0.417 0.186 0.147
I 0.320 0.958 0.162
I 0.484 0.139 0.419
I 0.394 0.648 0.568
I 0.728 0.917 0.754
Bi has 6 I at 2.85–3.42 Å; Sb has 6 I at 2.87–3.15 Å; W has 5 I at 2.73–2.90 Å; I–I contacts of 2.71–3.02 Å; W–W contacts of 2.45–2.46 Å.
Volume 41.86 Å³/atom. Energy +1.6 meV/atom.
By those neighbours, the Bi polyhedra share edges with one another and form isolated groups and chains; no two Sb share an anion; the W polyhedra share corners and edges with one another and form chains. All the bonds between cations and anions together form isolated groups and chains.

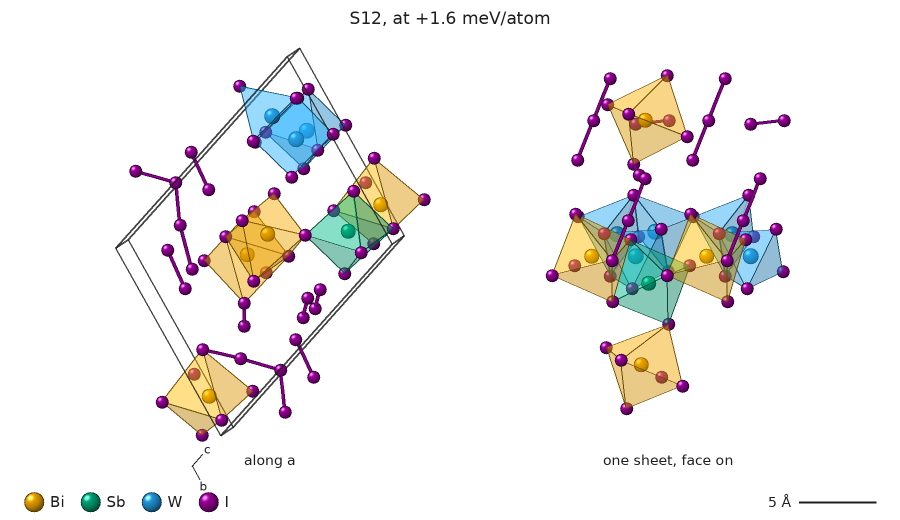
S12, at +1.6 meV/atom, seen along a (left) and as one sheet, face on (right), with its conventional cell outlined. Polyhedra are drawn round Bi, Sb and W.

S13, with 39 atoms in the cell that was calculated:
P1; a 7.546, b 14.753, c 16.274, α 107.9, β 93.6, γ 104.0
Bi 0.125 0.442 0.388
Bi 0.380 0.816 0.977
Bi 0.849 0.804 0.838
Sb 0.660 0.493 0.535
W 0.778 0.311 0.859
W 0.857 0.153 0.809
W 0.104 0.309 0.857
I 0.947 0.665 0.677
I 0.775 0.949 0.010
I 0.805 0.810 0.492
I 0.134 0.172 0.936
I 0.444 0.330 0.382
I 0.101 0.178 0.694
I 0.628 0.996 0.472
I 0.495 0.415 0.894
I 0.052 0.944 0.340
I 0.380 0.550 0.258
I 0.253 0.927 0.864
I 0.765 0.805 0.205
I 0.483 0.354 0.137
I 0.969 0.692 0.949
I 0.156 0.891 0.573
I 0.017 0.421 0.012
I 0.372 0.739 0.351
I 0.456 0.672 0.070
I 0.957 0.365 0.517
I 0.980 0.105 0.291
I 0.602 0.180 0.698
I 0.496 0.409 0.649
I 0.728 0.940 0.739
I 0.875 0.558 0.372
I 0.987 0.428 0.776
I 0.641 0.175 0.940
I 0.921 0.265 0.230
I 0.392 0.156 0.140
I 0.324 0.952 0.150
I 0.500 0.140 0.440
I 0.405 0.614 0.542
I 0.456 0.671 0.807
Bi has 6 I at 2.89–3.44 Å; Sb has 5 I at 2.75–3.24 Å; W has 5 I at 2.73–2.91 Å; I–I contacts of 2.69–2.99 Å; W–W contacts of 2.46–2.47 Å.
Volume 42.43 Å³/atom. Energy +1.6 meV/atom.
By those neighbours, the Bi polyhedra share edges with one another and form isolated groups and chains; no two Sb share an anion; the W polyhedra share corners and edges with one another and form chains. All the bonds between cations and anions together form isolated groups and chains.

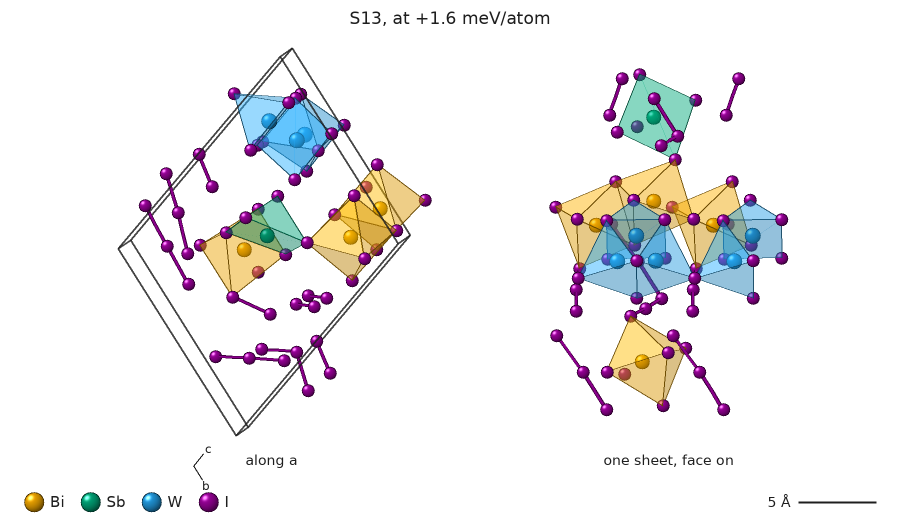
S13, at +1.6 meV/atom, seen along a (left) and as one sheet, face on (right), with its conventional cell outlined. Polyhedra are drawn round Bi, Sb and W.

S14, with 39 atoms in the cell that was calculated:
P1; a 11.532, b 11.603, c 14.337, α 102.2, β 100.0, γ 119.8
Bi 0.389 0.583 0.989
Bi 0.696 0.002 0.978
Bi 0.497 0.262 0.967
Sb 0.956 0.456 0.985
W 0.663 0.020 0.477
W 0.310 0.340 0.450
W 0.016 0.697 0.494
I 0.045 0.876 0.839
I 0.490 0.067 0.360
I 0.425 0.991 0.835
I 0.829 0.736 0.390
I 0.916 0.004 0.106
I 0.499 0.744 0.354
I 0.852 0.127 0.847
I 0.554 0.703 0.837
I 0.168 0.642 0.616
I 0.772 0.304 0.123
I 0.050 0.725 0.109
I 0.485 0.873 0.110
I 0.158 0.722 0.371
I 0.297 0.287 0.827
I 0.255 0.091 0.041
I 0.711 0.421 0.852
I 0.207 0.445 0.106
I 0.114 0.555 0.854
I 0.624 0.585 0.113
I 0.127 0.376 0.338
I 0.450 0.373 0.316
I 0.829 0.969 0.589
I 0.815 0.288 0.601
I 0.857 0.663 0.643
I 0.481 0.301 0.573
I 0.167 0.968 0.602
I 0.493 0.957 0.590
I 0.152 0.298 0.575
I 0.818 0.423 0.403
I 0.151 0.058 0.347
I 0.818 0.073 0.356
I 0.478 0.615 0.555
Bi has 6 I at 2.85–3.36 Å; Sb has 5 I at 2.77–3.27 Å (uncounted ones from 3.37); W has 6 I at 2.57–3.01 Å; I–I contacts of 2.89–3.00 Å.
Volume 39.42 Å³/atom. Energy +1.7 meV/atom.
By those neighbours, the Bi polyhedra share edges with one another and form chains; no two Sb share an anion; no two W share an anion. All the bonds between cations and anions together form isolated groups and sheets.

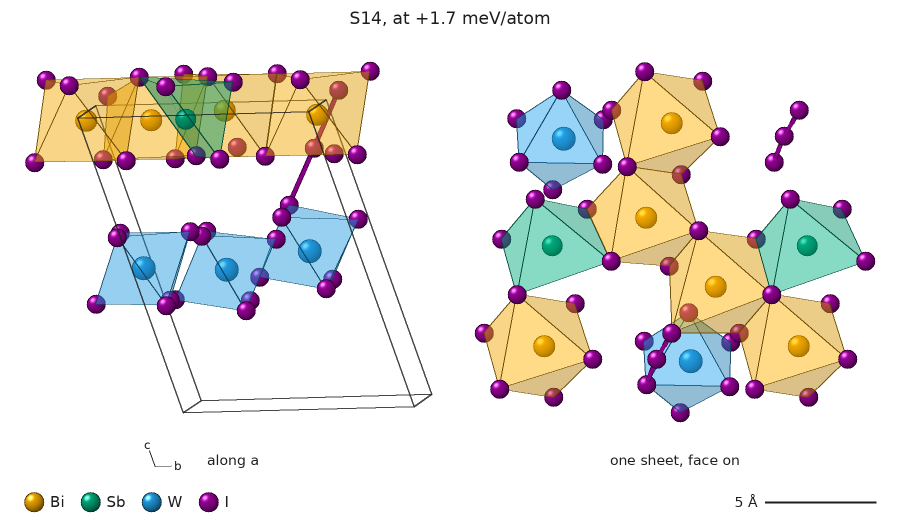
S14, at +1.7 meV/atom, seen along a (left) and as one sheet, face on (right), with its conventional cell outlined. Polyhedra are drawn round Bi, Sb and W.

S15, with 39 atoms in the cell that was calculated:
P1; a 7.481, b 14.111, c 16.987, α 108.3, β 93.0, γ 103.0
Bi 0.113 0.488 0.401
Bi 0.632 0.502 0.538
Bi 0.369 0.804 0.986
Sb 0.837 0.783 0.848
W 0.767 0.299 0.858
W 0.858 0.136 0.818
W 0.096 0.300 0.857
I 0.464 0.652 0.813
I 0.250 0.910 0.876
I 0.147 0.879 0.587
I 0.135 0.166 0.941
I 0.409 0.359 0.376
I 0.103 0.156 0.706
I 0.843 0.912 0.515
I 0.482 0.408 0.884
I 0.002 0.995 0.326
I 0.349 0.640 0.302
I 0.965 0.672 0.957
I 0.746 0.814 0.200
I 0.462 0.378 0.133
I 0.768 0.937 0.008
I 0.448 0.142 0.491
I 0.002 0.422 0.003
I 0.069 0.704 0.240
I 0.490 0.645 0.075
I 0.925 0.365 0.498
I 0.938 0.154 0.268
I 0.598 0.152 0.707
I 0.435 0.366 0.625
I 0.934 0.645 0.693
I 0.833 0.614 0.417
I 0.967 0.410 0.769
I 0.638 0.167 0.943
I 0.925 0.344 0.229
I 0.405 0.183 0.142
I 0.317 0.947 0.146
I 0.482 0.949 0.405
I 0.383 0.646 0.563
I 0.732 0.914 0.750
Bi has 6 I at 2.93–3.37 Å; Sb has 6 I at 2.89–3.13 Å; W has 5 I at 2.72–2.88 Å; I–I contacts of 2.72–2.97 Å; W–W contacts of 2.45–2.46 Å.
Volume 42.15 Å³/atom. Energy +1.7 meV/atom.
By those neighbours, the Bi polyhedra share edges with one another and form isolated groups and chains; no two Sb share an anion; the W polyhedra share corners and edges with one another and form chains. All the bonds between cations and anions together form isolated groups and chains.

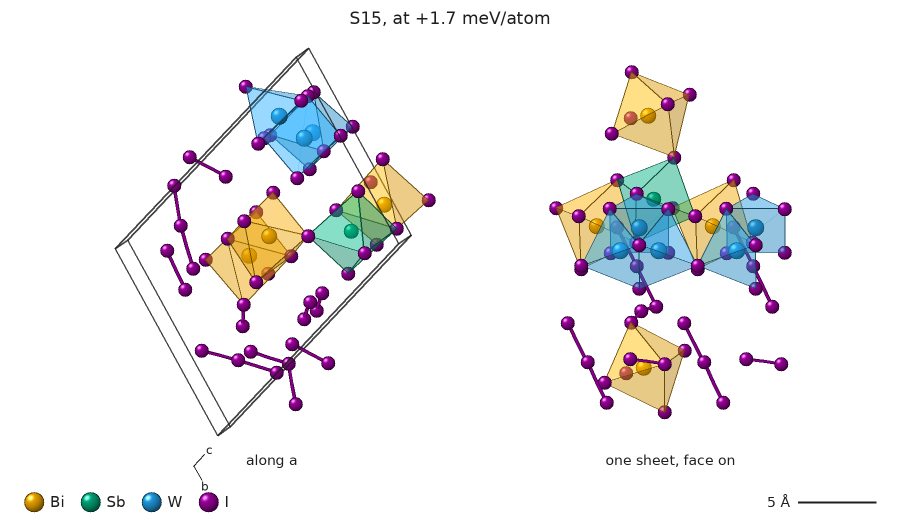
S15, at +1.7 meV/atom, seen along a (left) and as one sheet, face on (right), with its conventional cell outlined. Polyhedra are drawn round Bi, Sb and W.

S16, with 39 atoms in the cell that was calculated:
P1; a 7.614, b 14.191, c 16.800, α 108.4, β 95.6, γ 102.6
Bi 0.102 0.486 0.399
Bi 0.396 0.813 0.996
Bi 0.843 0.788 0.855
Sb 0.625 0.501 0.538
W 0.760 0.302 0.852
W 0.842 0.137 0.809
W 0.084 0.299 0.854
I 0.463 0.658 0.821
I 0.259 0.918 0.887
I 0.070 0.861 0.617
I 0.121 0.164 0.936
I 0.414 0.362 0.379
I 0.081 0.156 0.699
I 0.786 0.911 0.501
I 0.470 0.405 0.881
I 0.060 0.003 0.339
I 0.380 0.629 0.305
I 0.990 0.681 0.967
I 0.792 0.816 0.206
I 0.469 0.374 0.130
I 0.778 0.950 0.020
I 0.290 0.907 0.507
I 0.003 0.422 0.002
I 0.119 0.704 0.241
I 0.534 0.650 0.079
I 0.922 0.368 0.497
I 0.971 0.151 0.273
I 0.584 0.159 0.694
I 0.457 0.387 0.628
I 0.936 0.645 0.702
I 0.840 0.611 0.406
I 0.959 0.414 0.767
I 0.631 0.169 0.934
I 0.933 0.332 0.223
I 0.415 0.181 0.141
I 0.348 0.955 0.158
I 0.563 0.968 0.394
I 0.393 0.642 0.565
I 0.710 0.917 0.748
Bi has 6 I at 2.93–3.45 Å; Sb has 5 I at 2.76–3.24 Å; W has 5 I at 2.74–2.91 Å; I–I contacts of 2.72–3.13 Å; W–W contacts of 2.45–2.47 Å.
Volume 42.39 Å³/atom. Energy +1.8 meV/atom.
By those neighbours, the Bi polyhedra share edges with one another and form isolated groups and chains; no two Sb share an anion; the W polyhedra share corners and edges with one another and form chains. All the bonds between cations and anions together form isolated groups and chains.

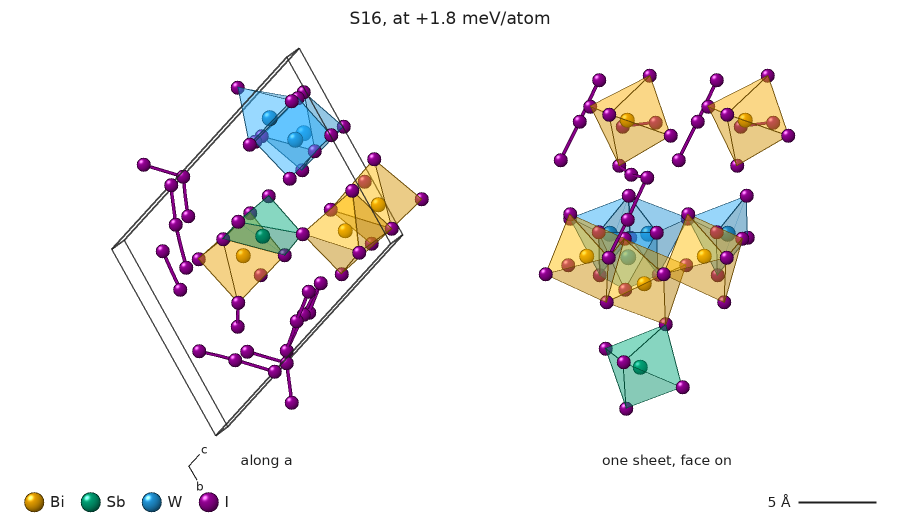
S16, at +1.8 meV/atom, seen along a (left) and as one sheet, face on (right), with its conventional cell outlined. Polyhedra are drawn round Bi, Sb and W.

S17, with 39 atoms in the cell that was calculated:
P1; a 7.564, b 14.306, c 16.635, α 106.9, β 94.5, γ 103.8
Bi 0.134 0.460 0.392
Bi 0.372 0.810 0.977
Bi 0.836 0.795 0.843
Sb 0.666 0.499 0.535
W 0.772 0.310 0.855
W 0.845 0.147 0.815
W 0.096 0.306 0.858
I 0.946 0.659 0.687
I 0.769 0.943 0.010
I 0.918 0.853 0.556
I 0.118 0.171 0.944
I 0.444 0.337 0.383
I 0.095 0.162 0.704
I 0.683 0.000 0.480
I 0.485 0.413 0.884
I 0.046 0.933 0.335
I 0.343 0.557 0.246
I 0.239 0.925 0.868
I 0.757 0.793 0.197
I 0.496 0.359 0.141
I 0.966 0.679 0.952
I 0.277 0.907 0.537
I 0.010 0.426 0.004
I 0.256 0.738 0.286
I 0.474 0.657 0.060
I 0.971 0.375 0.517
I 0.986 0.107 0.289
I 0.598 0.174 0.699
I 0.489 0.405 0.641
I 0.691 0.931 0.751
I 0.872 0.578 0.383
I 0.984 0.422 0.769
I 0.628 0.177 0.939
I 0.926 0.276 0.238
I 0.403 0.157 0.141
I 0.317 0.940 0.146
I 0.526 0.134 0.435
I 0.432 0.636 0.536
I 0.443 0.663 0.808
Bi has 6 I at 2.90–3.42 Å; Sb has 5 I at 2.75–3.21 Å; W has 5 I at 2.74–2.91 Å; I–I contacts of 2.71–3.04 Å; W–W contacts of 2.45–2.47 Å.
Volume 42.34 Å³/atom. Energy +1.9 meV/atom.
By those neighbours, the Bi polyhedra share edges with one another and form isolated groups and chains; no two Sb share an anion; the W polyhedra share corners and edges with one another and form chains. All the bonds between cations and anions together form isolated groups and chains.

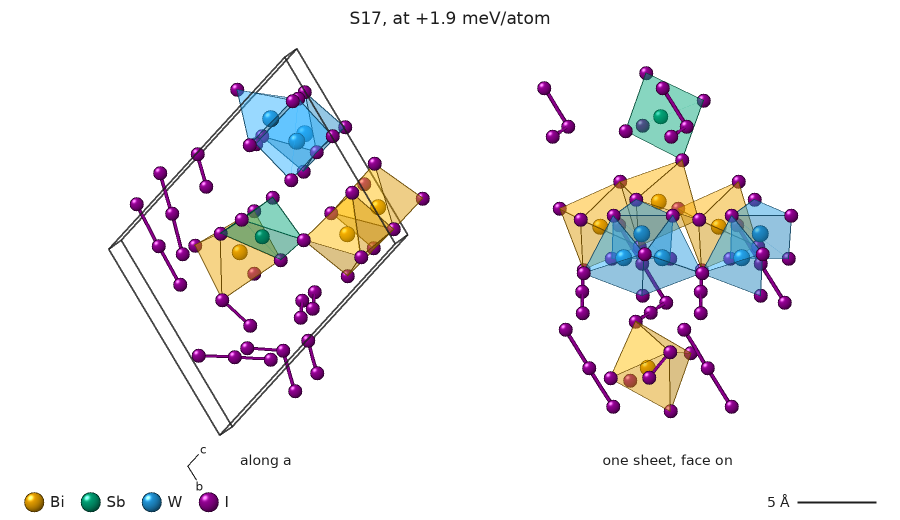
S17, at +1.9 meV/atom, seen along a (left) and as one sheet, face on (right), with its conventional cell outlined. Polyhedra are drawn round Bi, Sb and W.

S18, with 39 atoms in the cell that was calculated:
P1; a 11.538, b 11.611, c 14.334, α 102.8, β 99.5, γ 119.8
Bi 0.695 0.990 0.977
Bi 0.961 0.449 0.986
Bi 0.498 0.256 0.965
Sb 0.392 0.577 0.988
W 0.672 0.025 0.477
W 0.320 0.345 0.451
W 0.024 0.699 0.491
I 0.049 0.871 0.838
I 0.498 0.068 0.358
I 0.427 0.983 0.834
I 0.840 0.738 0.386
I 0.918 0.999 0.105
I 0.509 0.747 0.355
I 0.854 0.117 0.847
I 0.555 0.690 0.837
I 0.172 0.644 0.614
I 0.773 0.296 0.120
I 0.052 0.726 0.113
I 0.485 0.857 0.109
I 0.169 0.724 0.370
I 0.296 0.280 0.829
I 0.259 0.083 0.042
I 0.708 0.409 0.848
I 0.219 0.442 0.105
I 0.129 0.550 0.851
I 0.622 0.583 0.110
I 0.136 0.379 0.338
I 0.460 0.377 0.317
I 0.839 0.976 0.587
I 0.822 0.294 0.600
I 0.862 0.667 0.639
I 0.489 0.305 0.573
I 0.174 0.971 0.601
I 0.502 0.964 0.590
I 0.163 0.305 0.577
I 0.825 0.424 0.401
I 0.160 0.062 0.348
I 0.825 0.078 0.354
I 0.486 0.621 0.556
Bi has 6 I at 2.84–3.37 Å; Sb has 6 I at 2.86–3.20 Å; W has 6 I at 2.56–3.02 Å; I–I contacts of 2.89–3.00 Å.
Volume 39.42 Å³/atom. Energy +1.9 meV/atom.

S19, with 39 atoms in the cell that was calculated:
P1; a 11.309, b 11.355, c 14.273, α 100.2, β 90.5, γ 118.9
Bi 0.827 0.315 0.998
Bi 0.696 0.624 0.980
Bi 0.243 0.440 0.979
Sb 0.514 0.897 0.993
W 0.103 0.286 0.461
W 0.442 0.967 0.525
W 0.620 0.458 0.460
I 0.143 0.993 0.883
I 0.064 0.444 0.610
I 0.441 0.398 0.851
I 0.489 0.460 0.309
I 0.940 0.843 0.134
I 0.055 0.109 0.576
I 0.721 0.812 0.856
I 0.880 0.539 0.876
I 0.064 0.813 0.710
I 0.503 0.682 0.118
I 0.367 0.972 0.119
I 0.660 0.404 0.114
I 0.834 0.801 0.317
I 0.000 0.247 0.840
I 0.220 0.227 0.078
I 0.281 0.683 0.866
I 0.797 0.114 0.117
I 0.557 0.084 0.866
I 0.082 0.533 0.123
I 0.188 0.852 0.438
I 0.516 0.181 0.403
I 0.179 0.147 0.333
I 0.193 0.499 0.375
I 0.708 0.466 0.634
I 0.703 0.112 0.601
I 0.733 0.745 0.505
I 0.387 0.427 0.557
I 0.391 0.775 0.616
I 0.844 0.494 0.385
I 0.507 0.857 0.367
I 0.856 0.170 0.384
I 0.386 0.128 0.648
Bi has 6 I at 2.92–3.29 Å; Sb has 5 I at 2.76–3.23 Å; W has 6 I at 2.57–3.03 Å; I–I contacts of 2.74–2.98 Å.
Volume 40.27 Å³/atom. Energy +2.1 meV/atom.
